# The orderings of Lu3B8Sb5O24 on framework F3

The nominal charges in Lu3B8Sb5O24 are Lu +3, B +3, Sb +3 and O -2. This lists ways in which its elements can be arranged on one framework, each relaxed, atoms and cell together. These energies come from a learned interatomic potential, not from DFT, and are for static structures at zero pressure.

Framework F3 was taken from state S8. In its cell of 40 atoms, Sb and Lu share sites, which gives 56 arrangements. With the shared sites taken as alike it has space group P1, and 1 symmetry operations map the cell on itself. Symmetry leaves 56 distinct ones, and all were relaxed. In 1 the atoms left the framework as they relaxed.

The mean cell, in Å and degrees: a 6.364, b 6.298, c 11.191, α 92.4, β 99.0, γ 99.9
Its other atoms, in fractional coordinates:
B 0.530 0.733 0.067
B 0.672 0.026 0.933
B 0.595 0.240 0.405
B 0.050 0.873 0.602
B 0.017 0.199 0.072
B 0.193 0.494 0.945
B 0.149 0.840 0.403
B 0.714 0.545 0.587
O 0.143 0.030 0.074
O 0.565 0.183 0.877
O 0.631 0.045 0.463
O 0.575 0.657 0.642
O 0.537 0.869 0.179
O 0.795 0.939 0.850
O 0.392 0.193 0.316
O 0.176 0.781 0.699
O 0.583 0.413 0.486
O 0.182 0.932 0.513
O 0.503 0.858 0.962
O 0.800 0.109 0.048
O 0.718 0.627 0.070
O 0.051 0.656 0.937
O 0.258 0.694 0.366
O 0.982 0.050 0.655
O 0.054 0.334 0.182
O 0.284 0.465 0.837
O 0.989 0.908 0.321
O 0.835 0.429 0.677
O 0.874 0.706 0.539
O 0.754 0.290 0.325
O 0.059 0.306 0.965
O 0.347 0.558 0.055
The shared sites:
1 0.546 0.210 0.156
2 0.154 0.979 0.869
3 0.619 0.768 0.359
4 0.652 0.015 0.663
5 0.052 0.713 0.135
6 0.674 0.517 0.863
7 0.108 0.281 0.357
8 0.155 0.462 0.661

Each line gives the elements on the shared sites in that order, the space group before relaxing if it isn't P1, the number of arrangements that symmetry makes the same as this one, the relaxed volume in Å³/atom, and the energy in meV per atom above the lowest state of Lu3B8Sb5O24 that the search found. 

Sb Lu Sb Sb Sb Sb Lu Lu, ×1, 11.56, +61.7
Sb Sb Sb Sb Lu Lu Sb Lu, ×1, 11.07, +47.1
Sb Lu Sb Sb Sb Lu Sb Lu, ×1, 11.06, +49.6
Lu Lu Sb Sb Lu Sb Sb Sb, ×1, 10.71, +13.0
Sb Sb Lu Sb Sb Lu Lu Sb, ×1, 10.87, +66.1
Lu Sb Sb Sb Sb Lu Lu Sb, ×1, 10.56, +48.0
Sb Lu Lu Sb Lu Sb Sb Sb, ×1, 10.91, +28.2
Sb Sb Sb Sb Lu Sb Lu Lu, ×1, 10.96, +108.8
Lu Sb Sb Lu Sb Sb Lu Sb, ×1, 10.85, +65.6
Sb Lu Sb Lu Sb Sb Sb Lu, ×1, 11.20, +59.3
Sb Sb Lu Lu Sb Sb Lu Sb, ×1, 10.81, +80.9
Lu Sb Sb Lu Sb Lu Sb Sb, ×1, 10.69, +51.0
Sb Sb Sb Lu Lu Sb Sb Lu, ×1, 11.20, +60.9
Sb Sb Lu Lu Sb Lu Sb Sb, ×1, 11.10, +45.9
Sb Sb Lu Lu Sb Sb Sb Lu, ×1, 11.50, +63.5
Sb Lu Sb Lu Sb Sb Lu Sb, ×1, 11.11, +33.6
Sb Sb Sb Lu Lu Lu Sb Sb, ×1, 10.72, +27.7
Lu Sb Sb Lu Sb Sb Sb Lu, ×1, 11.34, +58.8
Sb Lu Sb Lu Sb Lu Sb Sb, ×1, 10.92, +14.3
Sb Sb Sb Lu Lu Sb Lu Sb, ×1, 11.07, +56.5
Sb Sb Sb Sb Lu Lu Lu Sb, ×1, 10.76, +36.3
Lu Lu Lu Sb Sb Sb Sb Sb, ×1, 10.66, +34.0
Lu Sb Sb Sb Sb Sb Lu Lu, ×1, 11.27, +57.7, left the framework
Sb Sb Lu Sb Sb Sb Lu Lu, ×1, 10.58, +116.4
Lu Sb Sb Sb Sb Lu Sb Lu, ×1, 10.62, +71.0
Sb Sb Lu Sb Sb Lu Sb Lu, ×1, 11.35, +50.4
Sb Lu Sb Sb Sb Lu Lu Sb, ×1, 10.91, +27.9
Lu Sb Lu Sb Lu Sb Sb Sb, ×1, 10.66, +23.8
Lu Sb Sb Lu Lu Sb Sb Sb, ×1, 10.75, +47.9
Sb Sb Sb Lu Sb Lu Sb Lu, ×1, 11.27, +63.6
Sb Sb Lu Lu Lu Sb Sb Sb, ×1, 11.04, +50.3
Sb Lu Lu Lu Sb Sb Sb Sb, ×1, 11.04, +40.2
Sb Sb Sb Lu Sb Sb Lu Lu, ×1, 11.07, +57.2
Lu Lu Sb Lu Sb Sb Sb Sb, ×1, 10.82, +49.1
Sb Lu Sb Sb Lu Sb Sb Lu, ×1, 10.75, +63.9
Sb Sb Lu Sb Lu Sb Lu Sb, ×1, 11.00, +59.5
Lu Lu Sb Sb Sb Lu Sb Sb, ×1, 10.67, +30.1
Sb Lu Lu Sb Sb Lu Sb Sb, ×1, 10.90, +26.3
Lu Sb Sb Sb Lu Sb Lu Sb, ×1, 10.62, +48.5
Sb Sb Sb Sb Sb Lu Lu Lu, ×1, 11.24, +49.0
Lu Sb Lu Sb Sb Sb Sb Lu, ×1, 10.62, +83.5
Sb Sb Lu Sb Lu Lu Sb Sb, ×1, 10.72, +34.3
Lu Lu Sb Sb Sb Sb Lu Sb, ×1, 10.56, +49.7
Sb Lu Lu Sb Sb Sb Lu Sb, ×1, 10.83, +55.1
Lu Sb Sb Sb Lu Lu Sb Sb, ×1, 10.57, +13.1
Lu Sb Sb Sb Lu Sb Sb Lu, ×1, 10.63, +63.3
Sb Sb Lu Sb Lu Sb Sb Lu, ×1, 10.62, +79.2
Lu Sb Lu Sb Sb Lu Sb Sb, ×1, 10.52, +36.7
Sb Lu Sb Sb Lu Sb Lu Sb, ×1, 10.59, +34.7
Sb Lu Lu Sb Sb Sb Sb Lu, ×1, 11.03, +77.3
Lu Lu Sb Sb Sb Sb Sb Lu, ×1, 10.59, +73.6
Lu Sb Lu Sb Sb Sb Lu Sb, ×1, 10.90, +60.6
Sb Lu Sb Sb Lu Lu Sb Sb, ×1, 10.88, +7.3
Sb Lu Sb Lu Lu Sb Sb Sb, ×1, 10.81, +27.9
Sb Sb Sb Lu Sb Lu Lu Sb, ×1, 10.80, +54.5
Lu Sb Lu Lu Sb Sb Sb Sb, ×1, 10.80, +54.7

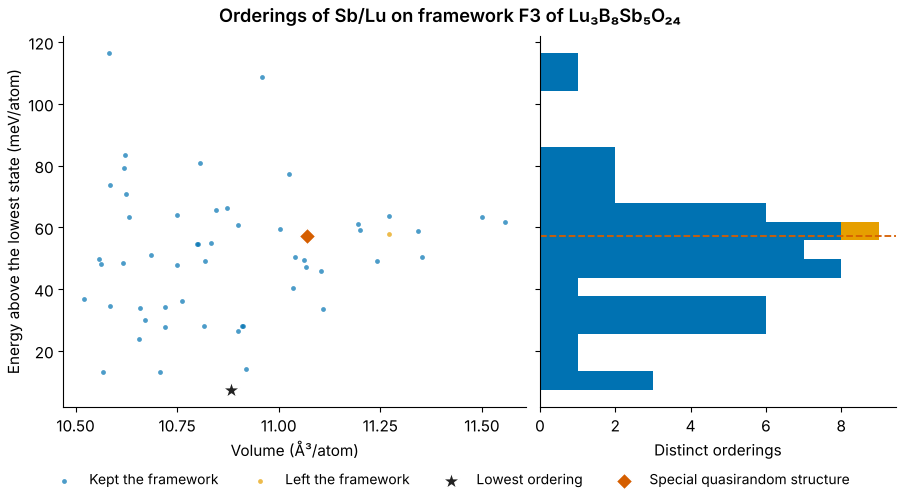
The 56 distinct orderings of Sb/Lu in the 40-atom cell of framework F3 lie from +7.3 to +116.4 meV/atom once relaxed. The special quasirandom structure lies at +57.2. The mean over all arrangements is +50.9. In 1 the atoms left the framework.
